# Work function: Cs7K6Rb7Tl7N9, polymorph S159

The slabs' levels are VASP's, in r²SCAN+rVV10.

The nominal charges in Cs7K6Rb7Tl7N9 are Cs +1, K +1, Rb +1, Tl +1 and N -3.

## Set-up

The slabs are cut from polymorph S159, as DFT relaxed it. The slabs are those of the surface energies, with the same indices.

As it is calculated here, without spin or U, the crystal is a metal, so it has a work function and no band edges. That is the energy from the Fermi level to the vacuum just outside a face.

## The (010) face

The slab has 72 atoms in 2 repeats of the crystal, and as cut is 17.8 Å thick. No thicker one was run in DFT.

This is VASP's electrostatic energy of an electron, averaged over planes, on the slab's own zero. Each pair is a height above the slab's middle in Å and the energy in eV.

```
−16.59 2.044; −16.09 2.044; −15.59 2.044; −15.09 2.044; −14.59 2.043; −14.09 2.042; −13.59 2.040; −13.09 2.035; −12.59 2.027; −12.09 2.010; −11.59 1.978; −11.09 1.921; −10.59 1.816; −10.09 1.615; −9.59 1.136; −9.09 0.051; −8.59 −1.165; −8.09 −2.117; −7.59 −3.035; −7.09 −2.093; −6.59 −1.462; −6.09 −0.749; −5.59 −1.444; −5.09 −2.249; −4.59 −2.350; −4.09 −2.185; −3.59 −1.839; −3.09 −2.499; −2.59 −2.047; −2.09 −1.803; −1.59 −1.937; −1.09 −1.504; −0.59 −1.104; −0.09 −1.590; 0.41 −2.423; 0.91 −2.770; 1.41 −1.959; 1.91 −1.463; 2.41 −1.039; 2.91 −1.054; 3.41 −2.032; 3.91 −2.054; 4.41 −1.610; 4.91 −1.438; 5.41 −1.755; 5.91 −2.223; 6.41 −1.916; 6.91 −2.686; 7.41 −2.241; 7.91 −1.438; 8.41 −0.100; 8.91 0.635; 9.41 1.270; 9.91 1.825; 10.41 2.027; 10.91 2.102; 11.41 2.135; 11.91 2.151; 12.41 2.159; 12.91 2.162; 13.41 2.164; 13.91 2.164; 14.41 2.165; 14.91 2.165; 15.41 2.165; 15.91 2.165; 16.41 2.165
```

The vacuum level, read 1.5 Å from the cell's edge, is 2.044 eV below the slab and 2.165 above it. It changes by 0.001 eV over the next 0.7 Å inward.

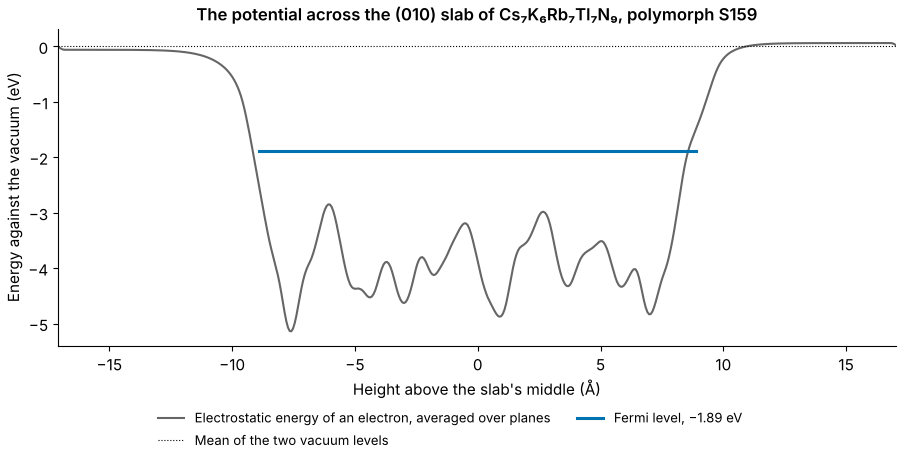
The potential across the (010) slab in r²SCAN+rVV10, with its Fermi level.

```
 E-fermi :   0.2116     XC(G=0):  -4.2312     alpha+bet : -5.1086
```

The slab's Fermi level is 0.212 eV, so its work function is 1.83 and 1.95 eV below and above.

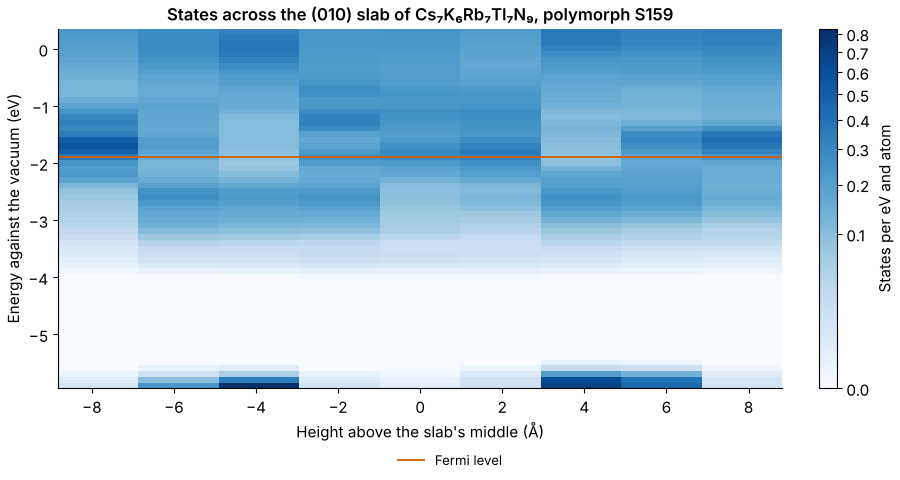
The density of states in slices across the (010) slab in r²SCAN+rVV10, counting only what lies within the atoms' spheres, with each atom shared between its two nearest slices. It comes from a 4×2×1 mesh with each level broadened by a Gaussian of 0.1 eV, so edges are blurred and a wide band can show false dips. The colour scale is stretched at its low end, so that faint states show.

## The (1 0 −1) face

The slab has 72 atoms in 2 repeats of the crystal, and as cut is 16.0 Å thick. No thicker one was run in DFT.

This is VASP's electrostatic energy of an electron, averaged over planes, on the slab's own zero. Each pair is a height above the slab's middle in Å and the energy in eV.

```
−15.69 2.133; −15.19 2.133; −14.69 2.133; −14.19 2.132; −13.69 2.132; −13.19 2.130; −12.69 2.127; −12.19 2.120; −11.69 2.108; −11.19 2.084; −10.69 2.041; −10.19 1.964; −9.69 1.823; −9.19 1.523; −8.69 0.707; −8.19 −0.429; −7.69 −0.876; −7.19 −0.992; −6.69 −1.460; −6.19 −1.969; −5.69 −2.524; −5.19 −2.688; −4.69 −2.361; −4.19 −1.692; −3.69 −1.804; −3.19 −2.385; −2.69 −2.285; −2.19 −1.492; −1.69 −1.642; −1.19 −2.836; −0.69 −2.492; −0.19 −2.101; 0.31 −1.774; 0.81 −1.128; 1.31 −1.033; 1.81 −1.380; 2.31 −1.607; 2.81 −2.210; 3.31 −2.384; 3.81 −2.296; 4.31 −1.692; 4.81 −1.989; 5.31 −1.774; 5.81 −1.700; 6.31 −1.661; 6.81 −2.355; 7.31 −2.610; 7.81 −1.291; 8.31 0.223; 8.81 1.331; 9.31 1.723; 9.81 1.900; 10.31 1.993; 10.81 2.040; 11.31 2.064; 11.81 2.076; 12.31 2.081; 12.81 2.083; 13.31 2.084; 13.81 2.085; 14.31 2.085; 14.81 2.085; 15.31 2.085; 15.81 2.085
```

The vacuum level, read 1.5 Å from the cell's edge, is 2.133 eV below the slab and 2.085 above it. It changes by 0.001 eV over the next 0.7 Å inward.

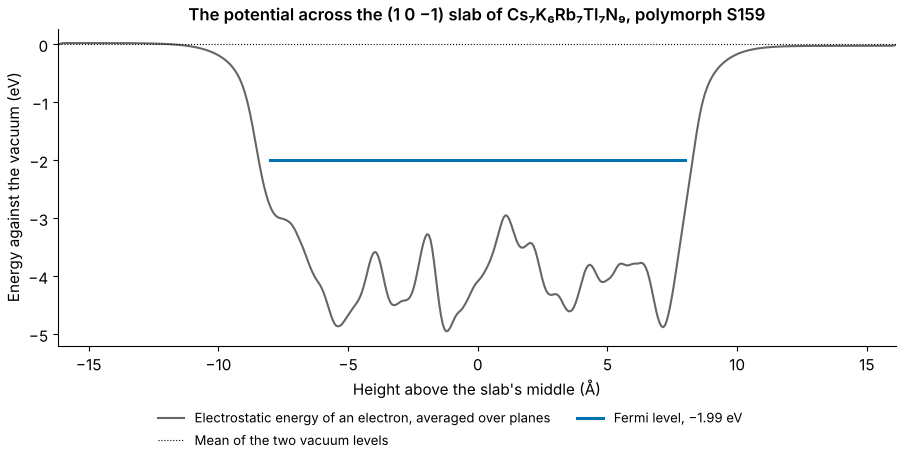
The potential across the (1 0 −1) slab in r²SCAN+rVV10, with its Fermi level.

```
 E-fermi :   0.1232     XC(G=0):  -4.1562     alpha+bet : -4.9935
```

The slab's Fermi level is 0.123 eV, so its work function is 2.01 and 1.96 eV below and above.

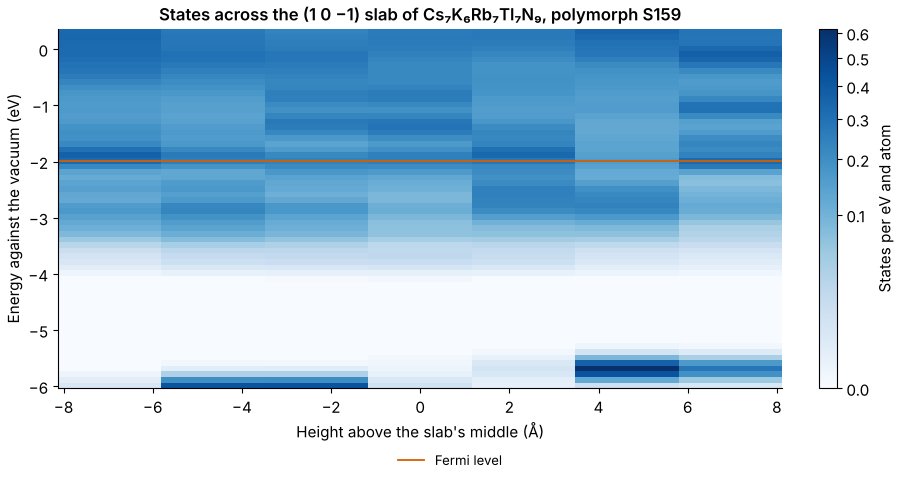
The density of states in slices across the (1 0 −1) slab in r²SCAN+rVV10, counting only what lies within the atoms' spheres, with each atom shared between its two nearest slices. It comes from a 4×2×1 mesh with each level broadened by a Gaussian of 0.1 eV, so edges are blurred and a wide band can show false dips. The colour scale is stretched at its low end, so that faint states show.

## Result and limits

In r²SCAN+rVV10 the work function is 1.83 and 1.95 eV on the two sides of (010) and 2.01 and 1.96 eV on the two sides of (1 0 −1). The faces are clean and in vacuum. Water, adsorbates or another termination add dipoles, which would move these levels. Spin–orbit coupling is left out. (010) is at PET-MAD's geometry, and has no error bar. (1 0 −1) is at PET-MAD's geometry, and has no error bar.
